# The electronic structure of Mg5Zn4O2F14, state by state (part 2 of 2)

The nominal charges in Mg5Zn4O2F14 are Mg +2, Zn +2, O -2 and F -1. A search with a learned interatomic potential found its low states, of which a few were chosen to stand for the rest. The states were relaxed in DFT (VASP 6.6.1, r²SCAN+rVV10, PAW, a cutoff of 600 eV, no spin-orbit coupling and no U), keeping their symmetry. They were picked by the potential's energies, as the lowest states of the close polymorphs and of some unlike ones, with samples of the orderings, so some low states are left out. The relaxations used a coarser k-mesh than the final energies and bands. A structure is given by its space group, its conventional cell in Å and degrees, and one atom of each site, with its Wyckoff position and fractional coordinates. Wave vectors and meshes refer to the primitive cell that was calculated, which isn't always the one printed. An atom's neighbours are those within 1.2 times the distance of its nearest, with each distance scaled by the two atoms' covalent radii, and any within the sum of those radii.

F2-217, an ordering of polymorph F2, has 50 atoms in the cell that was calculated.
Relaxed:
P1; a 5.579, b 5.580, c 19.506, α 91.8, β 93.2, γ 112.7
Mg 0.345 0.231 0.153
Mg 0.415 0.279 0.387
Mg 0.085 0.926 0.018
Mg 0.378 0.756 0.270
Mg 0.989 0.343 0.663
Mg 0.050 0.399 0.901
Mg 0.913 0.780 0.386
Mg 0.015 0.873 0.781
Mg 0.582 0.425 0.017
Mg 0.880 0.257 0.270
Zn 0.481 0.847 0.661
Zn 0.552 0.900 0.901
Zn 0.469 0.777 0.493
Zn 0.486 0.294 0.556
Zn 0.518 0.375 0.781
Zn 0.847 0.729 0.154
Zn 0.968 0.279 0.494
Zn 0.982 0.793 0.555
O 0.831 0.909 0.477
O 0.357 0.927 0.571
O 0.331 0.406 0.478
O 0.857 0.430 0.572
F 0.289 0.920 0.423
F 0.857 0.974 0.626
F 0.651 0.730 0.740
F 0.718 0.771 0.976
F 0.438 0.096 0.066
F 0.222 0.891 0.196
F 0.646 0.222 0.703
F 0.899 0.042 0.856
F 0.484 0.558 0.103
F 0.537 0.119 0.312
F 0.543 0.628 0.346
F 0.379 0.021 0.824
F 0.714 0.270 0.945
F 0.722 0.893 0.229
F 0.791 0.423 0.423
F 0.341 0.455 0.627
F 0.143 0.215 0.740
F 0.217 0.268 0.974
F 0.939 0.593 0.065
F 0.707 0.376 0.196
F 0.129 0.705 0.705
F 0.387 0.529 0.857
F 0.994 0.067 0.103
F 0.034 0.621 0.311
F 0.046 0.130 0.346
F 0.890 0.536 0.826
F 0.204 0.757 0.946
F 0.220 0.394 0.226
Mg has 6 O/F at 1.95–2.04 Å; Zn has 4 or 6 O/F at 1.91–2.10 Å.
By those neighbours, the Mg polyhedra share corners and edges with one another and form sheets; the Zn polyhedra share corners with one another and form isolated groups and sheets. All the bonds between cations and anions together form a three-dimensional network.
Volume 11.17 Å³/atom. Energy +14.3 meV/atom above DFT's lowest, where the learned potential had +14.7 above its own lowest of these.
On the final k-mesh, 5×5×2, the largest force is 0.013 eV/Å.
The gap is 2.76 eV, and direct.
The valence top lies at k = (0.000, 0.000, 0.000) in the calculated cell's axes, and is 62% O p, 32% Zn d and 4% Zn p. Its inverse masses along x, y and z are 0.95, 1.55 and 0.00 per electron mass.
The conduction bottom lies at k = (0.000, 0.000, 0.000) in the calculated cell's axes, and is 46% Zn s, 19% O s, 10% O p, 9% F s and 9% F p. Its inverse masses along x, y and z are 2.21, 2.31 and 0.09 per electron mass.
The relaxation and the bands in r²SCAN+rVV10 took 4495 s on 16 CPU cores (AMD EPYC).
In our DFT code, on that code's own k-mesh, r²SCAN without rVV10 gives a gap of 2.82 eV and the hybrid with 42.8% exact exchange 7.02 eV. That share is 1/ε∞, with ε∞ = 2.34 from r²SCAN's linear response for F1-1, since this one's own ε∞ wasn't calculated. Adding the shift gives 6.96 eV.

F3-1, one ordering of polymorph F3, has 50 atoms in the cell that was calculated.
Its relaxation, from the learned potential's structure, with the volume in Å³/atom, the pressure in GPa, the largest force in eV/Å and the energy in meV/atom above the last step's:
11.071 -0.16 0.188 +0.39
11.027 -0.12 0.034 0.00
Relaxed:
P1; a 4.639, b 6.148, c 19.398, α 94.5, β 91.3, γ 90.0
Mg 0.235 0.761 0.104
Mg 0.213 0.202 0.870
Mg 0.747 0.040 0.222
Mg 0.724 0.981 0.987
Mg 0.700 0.922 0.752
Mg 0.235 0.260 0.104
Mg 0.214 0.701 0.869
Mg 0.747 0.539 0.221
Mg 0.724 0.481 0.987
Mg 0.700 0.423 0.752
Zn 0.252 0.814 0.342
Zn 0.193 0.871 0.507
Zn 0.743 0.138 0.615
Zn 0.688 0.095 0.443
Zn 0.252 0.326 0.342
Zn 0.193 0.350 0.508
Zn 0.703 0.599 0.462
Zn 0.183 0.643 0.633
O 0.938 0.115 0.526
O 0.463 0.835 0.433
O 0.995 0.617 0.534
O 0.462 0.349 0.433
F 0.461 0.879 0.588
F 0.010 0.079 0.379
F 0.956 0.799 0.265
F 0.927 0.742 0.032
F 0.520 0.220 0.942
F 0.909 0.184 0.798
F 0.472 0.059 0.300
F 0.038 0.022 0.149
F 0.017 0.962 0.915
F 0.956 0.903 0.671
F 0.461 0.383 0.588
F 0.538 0.780 0.177
F 0.431 0.999 0.059
F 0.520 0.160 0.705
F 0.520 0.720 0.941
F 0.989 0.580 0.382
F 0.956 0.301 0.265
F 0.928 0.242 0.032
F 0.411 0.942 0.825
F 0.912 0.683 0.795
F 0.463 0.558 0.296
F 0.038 0.521 0.149
F 0.017 0.464 0.915
F 0.956 0.401 0.671
F 0.478 0.662 0.710
F 0.538 0.278 0.177
F 0.432 0.499 0.059
F 0.411 0.439 0.825
Mg has 6 F at 1.96–2.01 Å; Zn has 4 or 6 O/F at 1.90–2.19 Å.
By those neighbours, the Mg polyhedra share corners and edges with one another and form sheets; the Zn polyhedra share corners and edges with one another and form sheets. All the bonds between cations and anions together form a three-dimensional network.

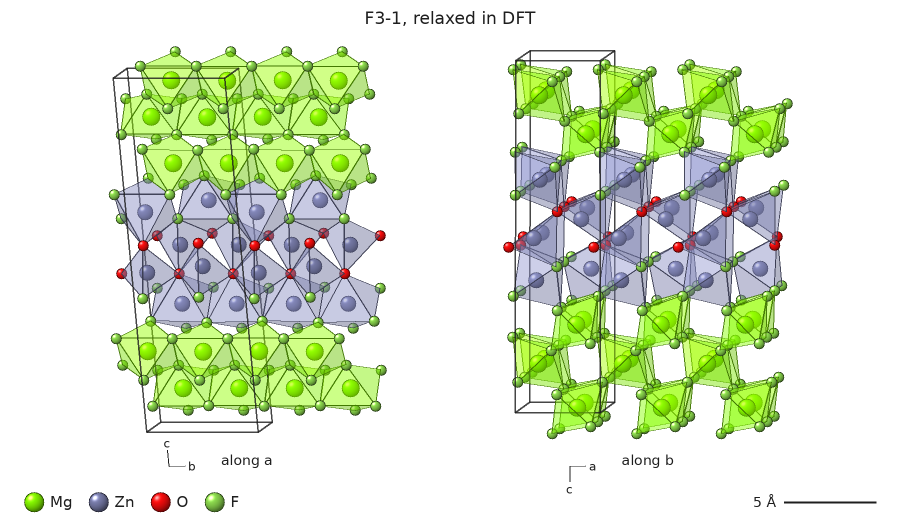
F3-1, relaxed in DFT, seen along a (left) and along b (right), with its conventional cell outlined. Polyhedra are drawn round Mg and Zn.

Volume 11.03 Å³/atom. Energy +3.5 meV/atom above DFT's lowest, where the learned potential had +5.7 above its own lowest of these.
On the final k-mesh, 5×4×2, the largest force is 0.038 eV/Å.
The gap is 2.44 eV, and direct.
The valence top lies at k = (0.000, 0.000, 0.000) in the calculated cell's axes, and is 62% O p, 33% Zn d and 4% Zn p. Its inverse masses along x, y and z are 0.48, 2.05 and 0.00 per electron mass.
The conduction bottom lies at k = (0.000, 0.000, 0.000) in the calculated cell's axes, and is 52% Zn s, 18% O s, 11% F p, 8% F s and 6% O p. Its inverse masses along x, y and z are 2.36, 2.53 and 0.03 per electron mass.
The relaxation and the bands in r²SCAN+rVV10 took 4109 s on 16 CPU cores (Intel(R) Xeon(R) Processor @ 2.80GHz).
In our DFT code, on that code's own k-mesh, r²SCAN without rVV10 gives a gap of 2.49 eV and the hybrid with 42.8% exact exchange 6.72 eV. That share is 1/ε∞, with ε∞ = 2.34 from r²SCAN's linear response for F1-1, since this one's own ε∞ wasn't calculated. Adding the shift gives 6.66 eV.
The density of states per eV and atom, smeared by 0.1 eV, against the energy in eV from the valence top. An orbital's share counts only what lies in the atoms' spheres. Energies with no states are left out. Columns: total, O p, F p, Zn d.
-7.2: 0.05 0.00 0.02 0.01
-7.0: 0.12 0.00 0.06 0.03
-6.8: 0.13 0.01 0.05 0.03
-6.6: 0.39 0.03 0.14 0.10
-6.4: 0.70 0.07 0.24 0.23
-6.2: 0.86 0.08 0.29 0.30
-6.0: 1.23 0.08 0.46 0.43
-5.8: 1.10 0.07 0.44 0.35
-5.6: 1.03 0.06 0.41 0.35
-5.4: 1.06 0.04 0.45 0.34
-5.2: 1.04 0.03 0.47 0.33
-5.0: 1.04 0.02 0.47 0.34
-4.8: 1.28 0.01 0.52 0.53
-4.6: 1.60 0.01 0.55 0.82
-4.4: 1.54 0.01 0.61 0.70
-4.2: 1.33 0.01 0.65 0.45
-4.0: 1.41 0.02 0.80 0.36
-3.8: 1.59 0.02 1.01 0.29
-3.6: 1.33 0.02 0.85 0.24
-3.4: 1.27 0.02 0.85 0.19
-3.2: 1.50 0.02 1.08 0.16
-3.0: 1.32 0.02 0.95 0.15
-2.8: 0.92 0.03 0.61 0.15
-2.6: 0.54 0.02 0.33 0.12
-2.4: 0.41 0.03 0.19 0.13
-2.2: 0.33 0.04 0.12 0.12
-2.0: 0.33 0.06 0.10 0.11
-1.8: 0.32 0.08 0.08 0.11
-1.6: 0.28 0.09 0.05 0.09
-1.4: 0.21 0.07 0.03 0.07
-1.2: 0.28 0.10 0.04 0.09
-1.0: 0.29 0.12 0.03 0.09
-0.8: 0.20 0.09 0.01 0.06
-0.6: 0.06 0.03 0.00 0.02
-0.4: 0.06 0.03 0.00 0.02
-0.2: 0.02 0.01 0.00 0.01
0.0: 0.01 0.01 0.00 0.00
2.4: 0.01 0.00 0.00 0.00
3.0: 0.03 0.00 0.00 0.00
3.2: 0.01 0.00 0.00 0.00
3.4: 0.03 0.00 0.00 0.00
3.6: 0.01 0.00 0.00 0.00
4.0: 0.01 0.00 0.00 0.00
4.2: 0.03 0.00 0.00 0.00
4.4: 0.03 0.00 0.00 0.00
4.6: 0.05 0.01 0.00 0.00
4.8: 0.01 0.00 0.00 0.00
5.0: 0.02 0.00 0.00 0.00
5.2: 0.04 0.00 0.00 0.00
5.4: 0.09 0.01 0.01 0.00
5.6: 0.05 0.01 0.00 0.00
5.8: 0.07 0.01 0.01 0.00
6.0: 0.07 0.01 0.01 0.00
6.2: 0.10 0.01 0.01 0.00
6.4: 0.12 0.01 0.01 0.00
6.6: 0.11 0.01 0.01 0.00
6.8: 0.14 0.01 0.01 0.00
7.0: 0.16 0.01 0.02 0.00
7.2: 0.11 0.01 0.01 0.00
7.4: 0.11 0.01 0.01 0.00
7.6: 0.18 0.01 0.02 0.00
7.8: 0.17 0.01 0.02 0.00
8.0: 0.15 0.01 0.01 0.00
8.2: 0.10 0.01 0.01 0.00
8.4: 0.12 0.00 0.01 0.00
8.6: 0.14 0.01 0.02 0.00
8.8: 0.15 0.01 0.02 0.00
9.0: 0.21 0.01 0.02 0.00
9.2: 0.17 0.01 0.02 0.00
9.4: 0.14 0.01 0.02 0.00
9.6: 0.19 0.01 0.02 0.00
9.8: 0.18 0.01 0.02 0.00
10.0: 0.24 0.01 0.03 0.00
10.2: 0.24 0.01 0.03 0.00
10.4: 0.29 0.01 0.04 0.00
10.6: 0.27 0.01 0.03 0.00
10.8: 0.29 0.01 0.03 0.00
11.0: 0.34 0.01 0.04 0.00
11.2: 0.34 0.01 0.04 0.01
11.4: 0.31 0.01 0.03 0.01
11.6: 0.25 0.01 0.03 0.00
11.8: 0.34 0.01 0.04 0.01
12.0: 0.34 0.01 0.04 0.00
12.2: 0.37 0.01 0.04 0.01
12.4: 0.36 0.01 0.04 0.01
12.6: 0.31 0.01 0.04 0.00
12.8: 0.32 0.01 0.04 0.01
13.0: 0.36 0.01 0.05 0.01
13.2: 0.34 0.01 0.05 0.01
13.4: 0.38 0.01 0.06 0.01
13.6: 0.39 0.00 0.06 0.01
13.8: 0.40 0.00 0.05 0.01
14.0: 0.43 0.01 0.05 0.01

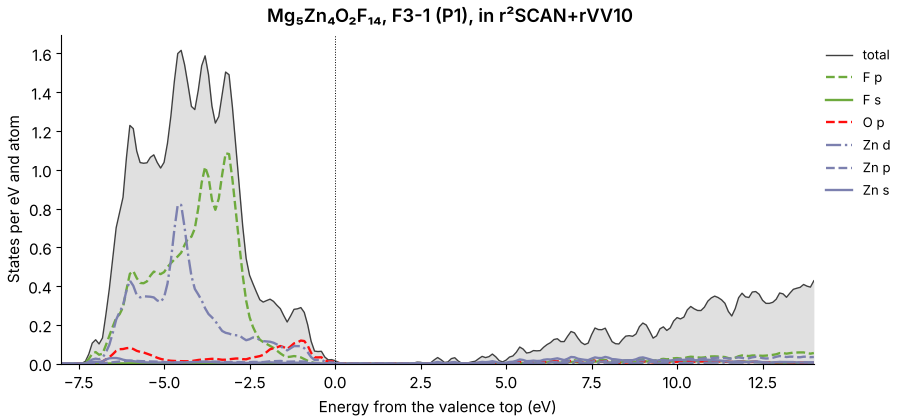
Density of states of F3-1, smeared by 0.1 eV. The gap on the k-mesh is 2.44 eV. The valence top has most weight on O p, and the conduction bottom on Zn s. No bands along a path were calculated for this cell of 50 atoms.

F3-11, an ordering of polymorph F3, has 50 atoms in the cell that was calculated.
Its relaxation, from the learned potential's structure, with the volume in Å³/atom, the pressure in GPa, the largest force in eV/Å and the energy in meV/atom above the last step's:
11.079 -0.16 0.194 +0.38
11.035 -0.01 0.029 0.00
Relaxed:
P1; a 4.635, b 6.149, c 19.424, α 94.5, β 91.1, γ 90.0
Mg 0.241 0.815 0.341
Mg 0.230 0.761 0.105
Mg 0.212 0.202 0.870
Mg 0.743 0.040 0.223
Mg 0.722 0.983 0.988
Mg 0.701 0.922 0.751
Mg 0.232 0.261 0.105
Mg 0.742 0.541 0.222
Mg 0.722 0.481 0.988
Mg 0.702 0.422 0.751
Zn 0.200 0.870 0.506
Zn 0.747 0.137 0.614
Zn 0.692 0.092 0.443
Zn 0.254 0.326 0.343
Zn 0.214 0.701 0.869
Zn 0.199 0.349 0.507
Zn 0.707 0.601 0.461
Zn 0.186 0.643 0.632
O 0.945 0.114 0.525
O 0.467 0.834 0.432
O 0.000 0.617 0.533
O 0.469 0.349 0.432
F 0.464 0.879 0.588
F 0.017 0.071 0.379
F 0.955 0.800 0.264
F 0.926 0.743 0.033
F 0.515 0.221 0.943
F 0.913 0.184 0.796
F 0.465 0.051 0.300
F 0.033 0.023 0.150
F 0.012 0.968 0.915
F 0.958 0.902 0.670
F 0.466 0.384 0.587
F 0.534 0.780 0.178
F 0.429 0.000 0.061
F 0.522 0.160 0.703
F 0.522 0.720 0.943
F 0.999 0.588 0.381
F 0.951 0.302 0.266
F 0.925 0.243 0.034
F 0.416 0.948 0.824
F 0.909 0.683 0.793
F 0.456 0.567 0.297
F 0.033 0.522 0.150
F 0.012 0.458 0.915
F 0.958 0.401 0.670
F 0.477 0.662 0.710
F 0.532 0.279 0.179
F 0.430 0.500 0.061
F 0.416 0.433 0.824
Mg has 6 O/F at 1.96–2.04 Å; Zn has 4 or 6 O/F at 1.89–2.19 Å.
By those neighbours, the Mg polyhedra share corners and edges with one another and form sheets; the Zn polyhedra share corners and edges with one another and form isolated groups and sheets. All the bonds between cations and anions together form a three-dimensional network.

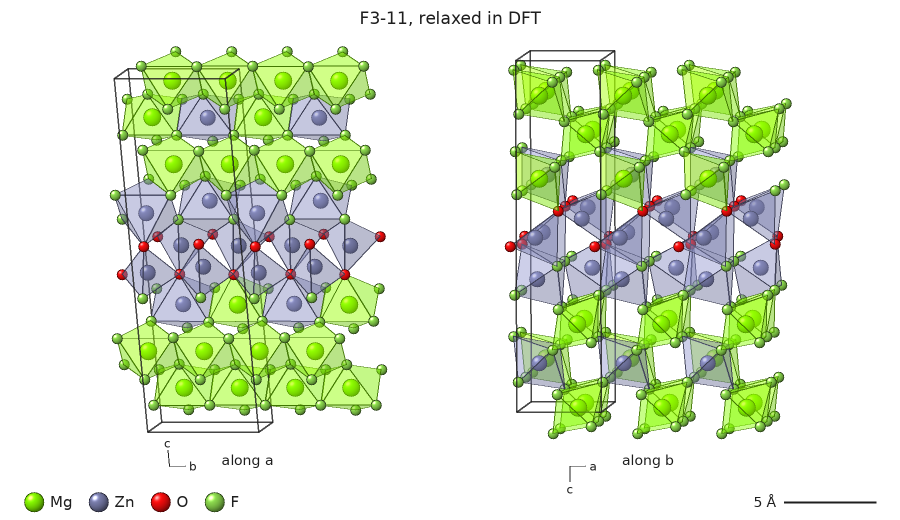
F3-11, relaxed in DFT, seen along a (left) and along b (right), with its conventional cell outlined. Polyhedra are drawn round Mg and Zn.

Volume 11.03 Å³/atom. Energy +7.4 meV/atom above DFT's lowest, where the learned potential had +9.6 above its own lowest of these.
On the final k-mesh, 5×4×2, the largest force is 0.036 eV/Å.
The gap is 2.51 eV, and direct.
The valence top lies at k = (0.000, 0.000, 0.000) in the calculated cell's axes, and is 62% O p, 33% Zn d and 4% Zn p. Its inverse masses along x, y and z are 0.48, 2.03 and 0.00 per electron mass.
The conduction bottom lies at k = (0.000, 0.000, 0.000) in the calculated cell's axes, and is 49% Zn s, 19% O s, 10% F p, 8% O p and 8% F s. Its inverse masses along x, y and z are 2.27, 2.46 and 0.04 per electron mass.
The relaxation and the bands in r²SCAN+rVV10 took 4019 s on 16 CPU cores (Intel(R) Xeon(R) Processor @ 2.80GHz).
In our DFT code, on that code's own k-mesh, r²SCAN without rVV10 gives a gap of 2.57 eV and the hybrid with 42.8% exact exchange 6.78 eV. That share is 1/ε∞, with ε∞ = 2.34 from r²SCAN's linear response for F1-1, since this one's own ε∞ wasn't calculated. Adding the shift gives 6.72 eV.
The density of states per eV and atom, smeared by 0.1 eV, against the energy in eV from the valence top. An orbital's share counts only what lies in the atoms' spheres. Energies with no states are left out. Columns: total, O p, F p, Zn d.
-7.2: 0.01 0.00 0.00 0.00
-7.0: 0.11 0.00 0.05 0.02
-6.8: 0.20 0.01 0.09 0.04
-6.6: 0.44 0.03 0.19 0.10
-6.4: 0.77 0.05 0.30 0.22
-6.2: 1.03 0.08 0.38 0.34
-6.0: 1.23 0.08 0.47 0.42
-5.8: 1.14 0.07 0.44 0.39
-5.6: 1.08 0.05 0.43 0.38
-5.4: 1.12 0.05 0.45 0.40
-5.2: 1.07 0.03 0.46 0.38
-5.0: 1.07 0.02 0.47 0.39
-4.8: 1.30 0.02 0.55 0.52
-4.6: 1.56 0.01 0.60 0.73
-4.4: 1.52 0.01 0.65 0.63
-4.2: 1.35 0.01 0.72 0.39
-4.0: 1.52 0.02 0.90 0.36
-3.8: 1.43 0.02 0.87 0.31
-3.6: 1.25 0.02 0.80 0.23
-3.4: 1.35 0.02 0.94 0.17
-3.2: 1.43 0.02 1.02 0.16
-3.0: 1.14 0.03 0.78 0.16
-2.8: 0.71 0.03 0.46 0.12
-2.6: 0.46 0.03 0.26 0.11
-2.4: 0.38 0.04 0.16 0.13
-2.2: 0.52 0.05 0.21 0.20
-2.0: 0.39 0.07 0.13 0.14
-1.8: 0.28 0.08 0.07 0.09
-1.6: 0.27 0.10 0.04 0.08
-1.4: 0.23 0.09 0.03 0.07
-1.2: 0.27 0.11 0.03 0.08
-1.0: 0.24 0.11 0.02 0.07
-0.8: 0.17 0.08 0.01 0.05
-0.6: 0.05 0.03 0.00 0.02
-0.4: 0.06 0.03 0.00 0.02
-0.2: 0.02 0.01 0.00 0.01
0.0: 0.01 0.01 0.00 0.00
2.6: 0.01 0.00 0.00 0.00
3.0: 0.03 0.00 0.00 0.00
3.2: 0.01 0.00 0.00 0.00
3.4: 0.02 0.00 0.00 0.00
3.6: 0.02 0.00 0.00 0.00
4.0: 0.01 0.00 0.00 0.00
4.2: 0.02 0.00 0.00 0.00
4.4: 0.03 0.00 0.00 0.00
4.6: 0.05 0.01 0.00 0.00
4.8: 0.02 0.00 0.00 0.00
5.0: 0.02 0.00 0.00 0.00
5.2: 0.05 0.00 0.00 0.00
5.4: 0.08 0.01 0.01 0.00
5.6: 0.08 0.01 0.01 0.00
5.8: 0.08 0.01 0.01 0.00
6.0: 0.08 0.01 0.01 0.00
6.2: 0.10 0.01 0.01 0.00
6.4: 0.13 0.01 0.01 0.00
6.6: 0.15 0.01 0.02 0.00
6.8: 0.15 0.01 0.02 0.00
7.0: 0.14 0.01 0.01 0.00
7.2: 0.11 0.01 0.01 0.00
7.4: 0.13 0.01 0.01 0.00
7.6: 0.11 0.01 0.01 0.00
7.8: 0.12 0.01 0.01 0.00
8.0: 0.09 0.01 0.01 0.00
8.2: 0.14 0.01 0.01 0.00
8.4: 0.19 0.01 0.02 0.00
8.6: 0.17 0.01 0.02 0.00
8.8: 0.15 0.01 0.01 0.00
9.0: 0.15 0.01 0.02 0.00
9.2: 0.20 0.01 0.02 0.00
9.4: 0.19 0.01 0.02 0.00
9.6: 0.16 0.01 0.02 0.00
9.8: 0.21 0.01 0.03 0.00
10.0: 0.24 0.01 0.03 0.00
10.2: 0.26 0.01 0.03 0.00
10.4: 0.27 0.01 0.03 0.00
10.6: 0.32 0.01 0.04 0.00
10.8: 0.32 0.01 0.03 0.00
11.0: 0.30 0.01 0.03 0.00
11.2: 0.30 0.01 0.03 0.00
11.4: 0.30 0.01 0.03 0.01
11.6: 0.31 0.01 0.03 0.01
11.8: 0.32 0.01 0.04 0.01
12.0: 0.32 0.01 0.04 0.00
12.2: 0.34 0.01 0.04 0.01
12.4: 0.34 0.01 0.04 0.01
12.6: 0.30 0.01 0.04 0.01
12.8: 0.30 0.01 0.04 0.01
13.0: 0.37 0.01 0.06 0.01
13.2: 0.38 0.01 0.06 0.01
13.4: 0.42 0.01 0.06 0.01
13.6: 0.42 0.01 0.06 0.01
13.8: 0.41 0.01 0.05 0.01
14.0: 0.42 0.01 0.05 0.01

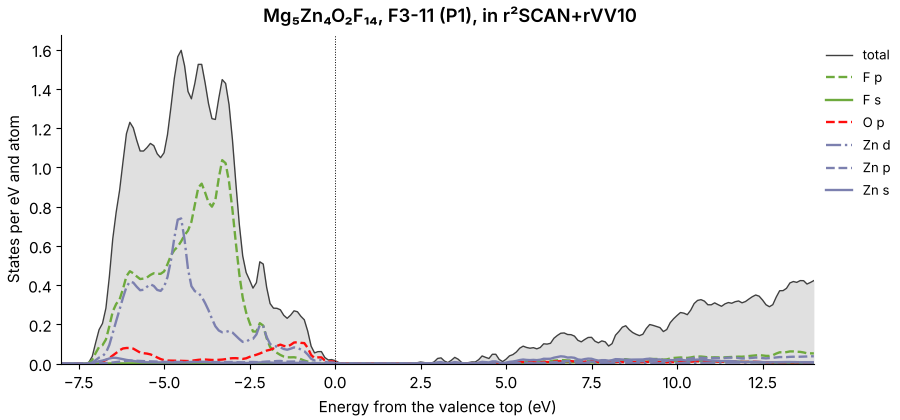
Density of states of F3-11, smeared by 0.1 eV. The gap on the k-mesh is 2.51 eV. The valence top has most weight on O p, and the conduction bottom on Zn s. No bands along a path were calculated for this cell of 50 atoms.

F3-148, an ordering of polymorph F3, has 50 atoms in the cell that was calculated.
Relaxed:
P1; a 4.626, b 6.149, c 19.481, α 94.5, β 91.1, γ 90.0
Mg 0.242 0.814 0.340
Mg 0.232 0.761 0.106
Mg 0.215 0.202 0.872
Mg 0.731 0.138 0.615
Mg 0.744 0.039 0.223
Mg 0.724 0.981 0.988
Mg 0.233 0.260 0.106
Mg 0.216 0.702 0.871
Mg 0.744 0.540 0.222
Mg 0.724 0.481 0.988
Zn 0.198 0.874 0.506
Zn 0.693 0.092 0.443
Zn 0.702 0.921 0.752
Zn 0.254 0.325 0.342
Zn 0.196 0.347 0.506
Zn 0.707 0.601 0.460
Zn 0.179 0.643 0.630
Zn 0.702 0.424 0.752
O 0.941 0.115 0.525
O 0.466 0.834 0.432
O 0.002 0.617 0.532
O 0.469 0.348 0.432
F 0.464 0.888 0.587
F 0.016 0.070 0.378
F 0.956 0.799 0.264
F 0.927 0.743 0.034
F 0.520 0.220 0.944
F 0.920 0.184 0.798
F 0.465 0.050 0.300
F 0.035 0.022 0.150
F 0.017 0.962 0.916
F 0.951 0.908 0.666
F 0.465 0.374 0.587
F 0.536 0.779 0.178
F 0.430 0.999 0.060
F 0.512 0.161 0.703
F 0.520 0.720 0.943
F 0.999 0.588 0.381
F 0.952 0.301 0.266
F 0.928 0.242 0.034
F 0.413 0.942 0.827
F 0.923 0.684 0.795
F 0.457 0.566 0.297
F 0.035 0.521 0.150
F 0.017 0.465 0.916
F 0.951 0.395 0.665
F 0.464 0.662 0.708
F 0.535 0.278 0.179
F 0.430 0.499 0.061
F 0.413 0.441 0.827
Mg has 6 O/F at 1.96–2.05 Å; Zn has 4 or 6 O/F at 1.90–2.24 Å.
By those neighbours, the Mg polyhedra share corners and edges with one another and form isolated groups and sheets; the Zn polyhedra share corners and edges with one another and form sheets. All the bonds between cations and anions together form a three-dimensional network.
Volume 11.05 Å³/atom. Energy +11.9 meV/atom above DFT's lowest, where the learned potential had +14.7 above its own lowest of these.
On the final k-mesh, 5×4×2, the largest force is 0.015 eV/Å.
The gap is 2.59 eV, and direct.
The valence top lies at k = (0.000, 0.000, 0.000) in the calculated cell's axes, and is 62% O p, 32% Zn d and 4% Zn p. Its inverse masses along x, y and z are 0.47, 2.00 and 0.00 per electron mass.
The conduction bottom lies at k = (0.000, 0.000, 0.000) in the calculated cell's axes, and is 48% Zn s, 18% O s, 9% O p, 9% F p and 8% F s. Its inverse masses along x, y and z are 2.17, 2.40 and 0.07 per electron mass.
The relaxation and the bands in r²SCAN+rVV10 took 5638 s on 16 CPU cores (Intel(R) Xeon(R) Processor @ 2.80GHz).
In our DFT code, on that code's own k-mesh, r²SCAN without rVV10 gives a gap of 2.65 eV and the hybrid with 42.8% exact exchange 6.85 eV. That share is 1/ε∞, with ε∞ = 2.34 from r²SCAN's linear response for F1-1, since this one's own ε∞ wasn't calculated. Adding the shift gives 6.80 eV.

F3-34, an ordering of polymorph F3, has 50 atoms in the cell that was calculated.
Its relaxation, from the learned potential's structure, with the volume in Å³/atom, the pressure in GPa, the largest force in eV/Å and the energy in meV/atom above the last step's:
11.188 -0.65 0.845 +6.23
11.034 -0.03 0.208 +0.17
11.030 +0.13 0.112 +0.10
11.037 +0.05 0.090 +0.07
11.042 +0.01 0.063 +0.01
11.042 -0.02 0.015 0.00
Relaxed:
P1; a 4.634, b 6.149, c 19.444, α 94.5, β 91.3, γ 90.0
Mg 0.235 0.759 0.103
Mg 0.213 0.201 0.869
Mg 0.730 0.139 0.617
Mg 0.724 0.980 0.986
Mg 0.699 0.921 0.752
Mg 0.235 0.261 0.103
Mg 0.214 0.701 0.869
Mg 0.749 0.540 0.221
Mg 0.724 0.481 0.986
Mg 0.699 0.423 0.752
Zn 0.254 0.813 0.344
Zn 0.193 0.875 0.508
Zn 0.691 0.095 0.444
Zn 0.748 0.040 0.223
Zn 0.254 0.328 0.344
Zn 0.193 0.348 0.508
Zn 0.704 0.600 0.463
Zn 0.177 0.643 0.633
O 0.937 0.116 0.527
O 0.464 0.836 0.435
O 0.000 0.618 0.535
O 0.464 0.350 0.435
F 0.463 0.888 0.589
F 0.009 0.079 0.379
F 0.964 0.793 0.265
F 0.928 0.742 0.031
F 0.520 0.219 0.941
F 0.910 0.183 0.797
F 0.471 0.060 0.302
F 0.042 0.021 0.148
F 0.017 0.961 0.914
F 0.948 0.907 0.669
F 0.463 0.374 0.589
F 0.536 0.773 0.177
F 0.432 0.999 0.058
F 0.519 0.160 0.705
F 0.521 0.719 0.940
F 0.990 0.580 0.384
F 0.964 0.308 0.265
F 0.928 0.242 0.031
F 0.411 0.941 0.824
F 0.912 0.683 0.794
F 0.467 0.558 0.297
F 0.036 0.521 0.147
F 0.017 0.464 0.914
F 0.947 0.396 0.669
F 0.474 0.661 0.710
F 0.536 0.283 0.177
F 0.430 0.499 0.058
F 0.411 0.440 0.824
Mg has 6 O/F at 1.96–2.06 Å; Zn has 4 or 6 O/F at 1.91–2.24 Å.
By those neighbours, the Mg polyhedra share corners and edges with one another and form sheets; the Zn polyhedra share corners and edges with one another and form sheets. All the bonds between cations and anions together form a three-dimensional network.

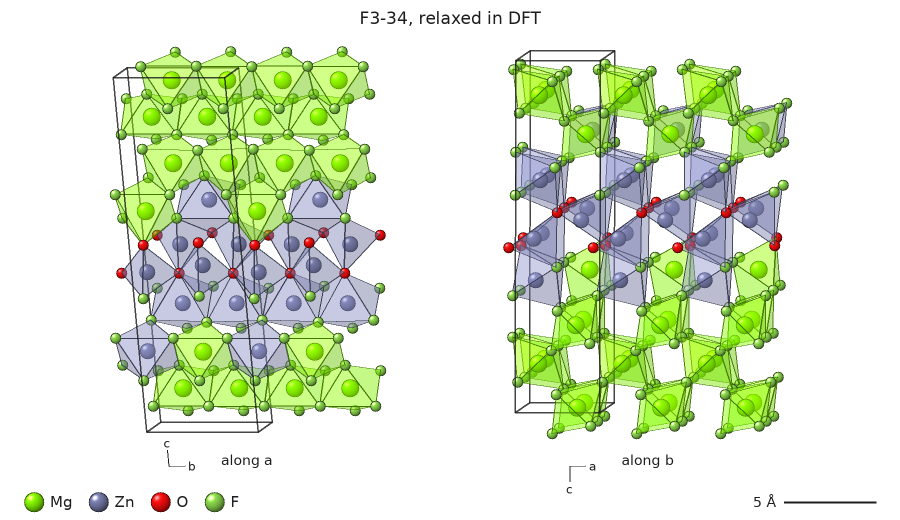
F3-34, relaxed in DFT, seen along a (left) and along b (right), with its conventional cell outlined. Polyhedra are drawn round Mg and Zn.

Volume 11.04 Å³/atom. Energy +8.9 meV/atom above DFT's lowest, where the learned potential had +11.1 above its own lowest of these.
On the final k-mesh, 5×4×2, the largest force is 0.013 eV/Å.
The gap is 2.52 eV, and direct.
The valence top lies at k = (0.000, 0.000, 0.000) in the calculated cell's axes, and is 62% O p, 33% Zn d and 4% Zn p. Its inverse masses along x, y and z are 0.47, 2.00 and 0.01 per electron mass.
The conduction bottom lies at k = (0.000, 0.000, 0.000) in the calculated cell's axes, and is 50% Zn s, 18% O s, 10% F p, 9% F s and 8% O p. Its inverse masses along x, y and z are 2.26, 2.47 and 0.05 per electron mass.
The relaxation and the bands in r²SCAN+rVV10 took 3527 s on 16 CPU cores (AMD EPYC).
In our DFT code, on that code's own k-mesh, r²SCAN without rVV10 gives a gap of 2.57 eV and the hybrid with 42.8% exact exchange 6.79 eV. That share is 1/ε∞, with ε∞ = 2.34 from r²SCAN's linear response for F1-1, since this one's own ε∞ wasn't calculated. Adding the shift gives 6.73 eV.
The density of states per eV and atom, smeared by 0.1 eV, against the energy in eV from the valence top. An orbital's share counts only what lies in the atoms' spheres. Energies with no states are left out. Columns: total, F p, Zn d, O p.
-7.4: 0.01 0.01 0.00 0.00
-7.2: 0.10 0.05 0.02 0.00
-7.0: 0.09 0.05 0.02 0.00
-6.8: 0.26 0.12 0.05 0.01
-6.6: 0.44 0.18 0.11 0.03
-6.4: 0.71 0.27 0.23 0.05
-6.2: 1.03 0.40 0.33 0.07
-6.0: 1.22 0.48 0.39 0.08
-5.8: 1.07 0.41 0.37 0.07
-5.6: 1.17 0.45 0.42 0.06
-5.4: 1.09 0.45 0.37 0.05
-5.2: 1.10 0.49 0.36 0.03
-5.0: 1.15 0.50 0.41 0.02
-4.8: 1.31 0.53 0.55 0.02
-4.6: 1.50 0.55 0.73 0.01
-4.4: 1.47 0.61 0.64 0.01
-4.2: 1.40 0.72 0.45 0.02
-4.0: 1.45 0.89 0.31 0.02
-3.8: 1.44 0.93 0.25 0.02
-3.6: 1.29 0.82 0.24 0.03
-3.4: 1.37 0.94 0.18 0.02
-3.2: 1.48 1.07 0.16 0.02
-3.0: 1.23 0.87 0.17 0.02
-2.8: 0.63 0.42 0.11 0.02
-2.6: 0.39 0.19 0.12 0.03
-2.4: 0.44 0.18 0.15 0.04
-2.2: 0.43 0.17 0.16 0.05
-2.0: 0.33 0.10 0.12 0.06
-1.8: 0.29 0.06 0.09 0.09
-1.6: 0.29 0.04 0.09 0.11
-1.4: 0.20 0.02 0.06 0.08
-1.2: 0.25 0.03 0.08 0.10
-1.0: 0.26 0.02 0.08 0.11
-0.8: 0.17 0.01 0.05 0.08
-0.6: 0.05 0.00 0.02 0.03
-0.4: 0.06 0.00 0.02 0.03
-0.2: 0.02 0.00 0.01 0.01
0.0: 0.02 0.00 0.00 0.01
2.6: 0.01 0.00 0.00 0.00
3.0: 0.03 0.00 0.00 0.00
3.2: 0.01 0.00 0.00 0.00
3.4: 0.01 0.00 0.00 0.00
3.6: 0.02 0.00 0.00 0.00
4.2: 0.02 0.00 0.00 0.00
4.4: 0.03 0.00 0.00 0.00
4.6: 0.06 0.00 0.00 0.01
4.8: 0.03 0.00 0.00 0.00
5.0: 0.02 0.00 0.00 0.00
5.2: 0.04 0.00 0.00 0.00
5.4: 0.07 0.01 0.00 0.01
5.6: 0.08 0.01 0.00 0.01
5.8: 0.09 0.01 0.00 0.01
6.0: 0.07 0.01 0.00 0.01
6.2: 0.10 0.01 0.00 0.01
6.4: 0.11 0.01 0.00 0.01
6.6: 0.14 0.01 0.00 0.01
6.8: 0.17 0.02 0.00 0.01
7.0: 0.12 0.01 0.00 0.01
7.2: 0.10 0.01 0.00 0.01
7.4: 0.14 0.02 0.00 0.01
7.6: 0.15 0.02 0.00 0.01
7.8: 0.15 0.02 0.00 0.01
8.0: 0.11 0.01 0.00 0.01
8.2: 0.14 0.02 0.00 0.01
8.4: 0.15 0.02 0.00 0.01
8.6: 0.16 0.02 0.00 0.01
8.8: 0.17 0.02 0.00 0.01
9.0: 0.23 0.03 0.00 0.01
9.2: 0.17 0.02 0.00 0.01
9.4: 0.14 0.02 0.00 0.01
9.6: 0.19 0.02 0.00 0.01
9.8: 0.19 0.02 0.00 0.01
10.0: 0.23 0.03 0.00 0.01
10.2: 0.27 0.03 0.00 0.01
10.4: 0.28 0.03 0.00 0.01
10.6: 0.27 0.03 0.00 0.01
10.8: 0.32 0.03 0.00 0.01
11.0: 0.33 0.04 0.01 0.01
11.2: 0.30 0.03 0.00 0.01
11.4: 0.30 0.03 0.01 0.01
11.6: 0.31 0.03 0.01 0.01
11.8: 0.32 0.04 0.00 0.01
12.0: 0.34 0.04 0.01 0.01
12.2: 0.34 0.04 0.01 0.01
12.4: 0.37 0.04 0.01 0.01
12.6: 0.32 0.04 0.01 0.01
12.8: 0.34 0.05 0.01 0.01
13.0: 0.34 0.05 0.01 0.01
13.2: 0.36 0.05 0.01 0.01
13.4: 0.41 0.06 0.01 0.01
13.6: 0.44 0.06 0.01 0.01
13.8: 0.42 0.05 0.01 0.01

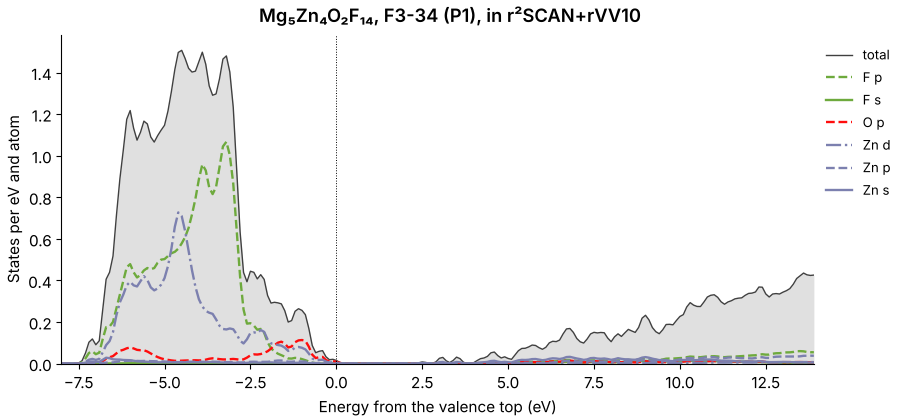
Density of states of F3-34, smeared by 0.1 eV. The gap on the k-mesh is 2.52 eV. The valence top has most weight on O p, and the conduction bottom on Zn s. No bands along a path were calculated for this cell of 50 atoms.

S100, an ordered state, has 50 atoms in the cell that was calculated.
Its relaxation, from the learned potential's structure, with the volume in Å³/atom, the pressure in GPa, the largest force in eV/Å and the energy in meV/atom above the last step's:
11.113 -0.14 0.148 +0.38
11.063 -0.05 0.025 0.00
Relaxed:
P1; a 4.618, b 6.141, c 19.564, α 94.5, β 90.1, γ 90.0
Mg 0.637 0.905 0.637
Mg 0.648 0.964 0.874
Mg 0.630 0.067 0.271
Mg 0.640 0.849 0.405
Mg 0.138 0.126 0.521
Mg 0.638 0.407 0.637
Mg 0.630 0.564 0.271
Mg 0.139 0.344 0.385
Mg 0.138 0.628 0.521
Mg 0.137 0.686 0.755
Zn 0.696 0.009 0.045
Zn 0.138 0.185 0.755
Zn 0.199 0.240 0.981
Zn 0.135 0.786 0.151
Zn 0.637 0.467 0.876
Zn 0.698 0.509 0.045
Zn 0.200 0.745 0.982
Zn 0.132 0.286 0.151
O 0.939 0.763 0.060
O 0.440 0.989 0.966
O 0.938 0.263 0.060
O 0.437 0.489 0.966
F 0.923 0.887 0.561
F 0.904 0.102 0.436
F 0.352 0.919 0.712
F 0.423 0.198 0.834
F 0.409 0.805 0.231
F 0.371 0.868 0.482
F 0.844 0.166 0.679
F 0.892 0.216 0.910
F 0.395 0.029 0.117
F 0.825 0.826 0.315
F 0.403 0.090 0.356
F 0.425 0.147 0.596
F 0.917 0.940 0.796
F 0.906 0.045 0.193
F 0.925 0.388 0.563
F 0.904 0.611 0.436
F 0.354 0.431 0.713
F 0.417 0.713 0.833
F 0.409 0.306 0.233
F 0.327 0.366 0.476
F 0.850 0.667 0.679
F 0.890 0.733 0.911
F 0.395 0.525 0.116
F 0.867 0.325 0.309
F 0.403 0.583 0.356
F 0.427 0.644 0.595
F 0.921 0.452 0.797
F 0.906 0.547 0.193
Mg has 6 O/F at 1.94–2.14 Å; Zn has 4 or 6 O/F at 1.91–2.08 Å.
By those neighbours, the Mg polyhedra share corners and edges with one another and form sheets; the Zn polyhedra share corners and edges with one another and form sheets. All the bonds between cations and anions together form a three-dimensional network.

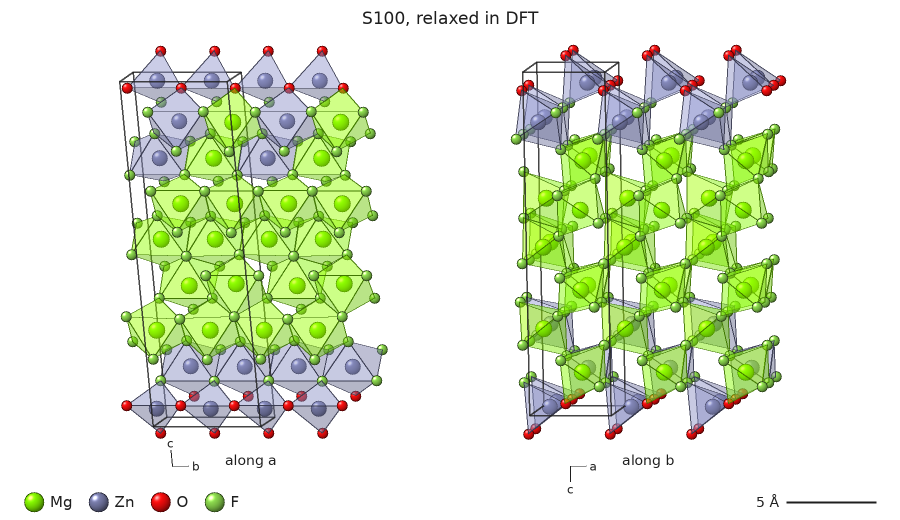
S100, relaxed in DFT, seen along a (left) and along b (right), with its conventional cell outlined. Polyhedra are drawn round Mg and Zn.

Volume 11.06 Å³/atom. Energy +7.8 meV/atom above DFT's lowest, where the learned potential had +8.2 above its own lowest of these.
On the final k-mesh, 5×4×2, the largest force is 0.031 eV/Å.
The gap is 2.57 eV, and direct.
The valence top lies at k = (0.000, 0.000, 0.000) in the calculated cell's axes, and is 62% O p, 33% Zn d and 4% Zn p. Its inverse masses along x, y and z are 0.47, 2.06 and 0.00 per electron mass.
The conduction bottom lies at k = (0.000, 0.000, 0.000) in the calculated cell's axes, and is 51% Zn s, 19% O s, 10% F p, 9% F s and 7% O p. Its inverse masses along x, y and z are 2.28, 2.47 and 0.04 per electron mass.
The relaxation and the bands in r²SCAN+rVV10 took 2861 s on 16 CPU cores (AMD EPYC).
In our DFT code, on that code's own k-mesh, r²SCAN without rVV10 gives a gap of 2.63 eV and the hybrid with 42.8% exact exchange 6.86 eV. That share is 1/ε∞, with ε∞ = 2.34 from r²SCAN's linear response for F1-1, since this one's own ε∞ wasn't calculated. Adding the shift gives 6.81 eV.
The density of states per eV and atom, smeared by 0.1 eV, against the energy in eV from the valence top. An orbital's share counts only what lies in the atoms' spheres. Energies with no states are left out. Columns: total, O p, F p, Zn d.
-7.2: 0.06 0.00 0.03 0.01
-7.0: 0.24 0.00 0.12 0.04
-6.8: 0.27 0.01 0.13 0.05
-6.6: 0.50 0.02 0.23 0.11
-6.4: 0.68 0.05 0.26 0.21
-6.2: 1.05 0.08 0.37 0.37
-6.0: 1.09 0.08 0.38 0.42
-5.8: 1.01 0.07 0.38 0.36
-5.6: 0.96 0.06 0.37 0.33
-5.4: 1.07 0.05 0.44 0.36
-5.2: 1.09 0.04 0.51 0.31
-5.0: 1.09 0.03 0.51 0.34
-4.8: 1.25 0.02 0.54 0.48
-4.6: 1.49 0.01 0.54 0.72
-4.4: 1.48 0.01 0.59 0.67
-4.2: 1.42 0.01 0.68 0.51
-4.0: 1.38 0.01 0.77 0.38
-3.8: 1.33 0.01 0.80 0.30
-3.6: 1.38 0.02 0.89 0.25
-3.4: 1.40 0.02 0.96 0.19
-3.2: 1.48 0.02 1.04 0.18
-3.0: 1.19 0.02 0.83 0.15
-2.8: 0.80 0.03 0.55 0.10
-2.6: 0.61 0.03 0.39 0.11
-2.4: 0.54 0.04 0.26 0.16
-2.2: 0.47 0.04 0.19 0.19
-2.0: 0.33 0.06 0.10 0.13
-1.8: 0.22 0.07 0.04 0.07
-1.6: 0.28 0.11 0.03 0.08
-1.4: 0.20 0.08 0.02 0.06
-1.2: 0.31 0.13 0.03 0.10
-1.0: 0.28 0.12 0.03 0.09
-0.8: 0.14 0.06 0.01 0.04
-0.6: 0.04 0.02 0.00 0.01
-0.4: 0.06 0.03 0.00 0.02
-0.2: 0.02 0.01 0.00 0.01
0.0: 0.02 0.01 0.00 0.00
2.6: 0.01 0.00 0.00 0.00
3.0: 0.01 0.00 0.00 0.00
3.2: 0.02 0.00 0.00 0.00
3.4: 0.01 0.00 0.00 0.00
3.6: 0.03 0.00 0.00 0.00
4.2: 0.01 0.00 0.00 0.00
4.4: 0.03 0.00 0.00 0.00
4.6: 0.04 0.00 0.00 0.00
4.8: 0.05 0.01 0.00 0.00
5.0: 0.03 0.00 0.00 0.00
5.2: 0.02 0.00 0.00 0.00
5.4: 0.05 0.00 0.00 0.00
5.6: 0.08 0.01 0.01 0.00
5.8: 0.09 0.01 0.01 0.00
6.0: 0.10 0.01 0.01 0.00
6.2: 0.07 0.01 0.01 0.00
6.4: 0.09 0.01 0.01 0.00
6.6: 0.16 0.01 0.02 0.00
6.8: 0.14 0.01 0.01 0.00
7.0: 0.13 0.01 0.01 0.00
7.2: 0.15 0.01 0.02 0.00
7.4: 0.14 0.01 0.02 0.00
7.6: 0.12 0.01 0.01 0.00
7.8: 0.15 0.01 0.02 0.00
8.0: 0.13 0.01 0.02 0.00
8.2: 0.12 0.01 0.01 0.00
8.4: 0.16 0.01 0.02 0.00
8.6: 0.16 0.01 0.02 0.00
8.8: 0.22 0.01 0.02 0.00
9.0: 0.19 0.01 0.02 0.00
9.2: 0.21 0.01 0.02 0.00
9.4: 0.17 0.01 0.02 0.00
9.6: 0.16 0.01 0.02 0.00
9.8: 0.20 0.01 0.03 0.00
10.0: 0.22 0.01 0.03 0.00
10.2: 0.26 0.01 0.03 0.00
10.4: 0.29 0.01 0.03 0.00
10.6: 0.28 0.01 0.03 0.00
10.8: 0.27 0.01 0.03 0.00
11.0: 0.29 0.01 0.03 0.00
11.2: 0.35 0.01 0.04 0.01
11.4: 0.36 0.01 0.04 0.01
11.6: 0.32 0.01 0.03 0.01
11.8: 0.30 0.01 0.03 0.00
12.0: 0.31 0.01 0.04 0.00
12.2: 0.33 0.01 0.04 0.01
12.4: 0.36 0.01 0.04 0.01
12.6: 0.31 0.01 0.04 0.01
12.8: 0.32 0.01 0.04 0.01
13.0: 0.33 0.01 0.05 0.01
13.2: 0.33 0.01 0.05 0.01
13.4: 0.42 0.01 0.06 0.01
13.6: 0.41 0.01 0.06 0.01
13.8: 0.47 0.01 0.06 0.01

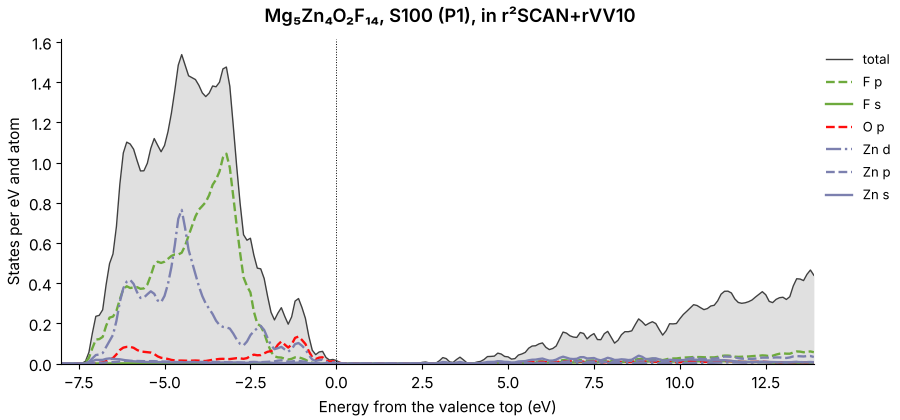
Density of states of S100, smeared by 0.1 eV. The gap on the k-mesh is 2.57 eV. The valence top has most weight on O p, and the conduction bottom on Zn s. No bands along a path were calculated for this cell of 50 atoms.

S275, an ordered state, has 50 atoms in the cell that was calculated.
Relaxed:
Pm; a 4.682, b 3.110, c 38.536, α 90.0, β 93.2, γ 90.0
Mg 1a 0.232 0.000 0.702
Mg 1a 0.177 0.000 0.585
Mg 1a 0.289 0.000 0.818
Mg 1b 0.759 0.500 0.760
Mg 1b 0.706 0.500 0.643
Mg 1b 0.435 0.500 0.202
Mg 1b 0.380 0.500 0.085
Mg 1b 0.490 0.500 0.318
Mg 1a 0.962 0.000 0.260
Mg 1a 0.909 0.000 0.143
Zn 1b 0.403 0.500 0.972
Zn 1b 0.298 0.500 0.887
Zn 1b 0.658 0.500 0.525
Zn 1a 0.887 0.000 0.940
Zn 1a 0.201 0.000 0.475
Zn 1a 0.011 0.000 0.378
Zn 1a 0.861 0.000 0.025
Zn 1b 0.468 0.500 0.428
O 1a 0.641 0.000 0.979
O 1b 0.120 0.500 0.933
O 1b 0.439 0.500 0.480
O 1a 0.229 0.000 0.423
F 1a 0.946 0.000 0.737
F 1b 0.071 0.500 0.796
F 1a 0.519 0.000 0.666
F 1b 0.387 0.500 0.607
F 1a 0.899 0.000 0.506
F 1a 0.569 0.000 0.904
F 1a 0.569 0.000 0.782
F 1b 0.025 0.500 0.679
F 1b 0.966 0.500 0.563
F 1a 0.452 0.000 0.548
F 1a 0.087 0.000 0.863
F 1b 0.488 0.500 0.841
F 1b 0.440 0.500 0.724
F 1a 0.893 0.000 0.621
F 1b 0.148 0.500 0.237
F 1a 0.280 0.000 0.296
F 1b 0.722 0.500 0.166
F 1a 0.593 0.000 0.107
F 1b 0.108 0.500 0.007
F 1b 0.770 0.500 0.397
F 1b 0.776 0.500 0.282
F 1a 0.229 0.000 0.179
F 1a 0.167 0.000 0.064
F 1b 0.652 0.500 0.047
F 1b 0.216 0.500 0.355
F 1a 0.701 0.000 0.340
F 1a 0.641 0.000 0.224
F 1b 0.097 0.500 0.121
Mg has 6 F at 1.96–2.01 Å; Zn has 4 or 6 O/F at 1.90–2.08 Å.
By those neighbours, the Mg polyhedra share corners and edges with one another and form sheets; the Zn polyhedra share corners and edges with one another and form sheets. All the bonds between cations and anions together form a three-dimensional network.
Volume 11.21 Å³/atom. Energy +12.5 meV/atom above DFT's lowest, where the learned potential had +11.6 above its own lowest of these.
On the final k-mesh, 7×5×1, the largest force is 0.041 eV/Å.
The gap is 2.39 eV, and direct.
The valence top lies at k = (0.000, 0.000, 0.000) in the calculated cell's axes, and is 66% O p, 28% Zn d and 5% Zn p. Its inverse masses along x, y and z are 0.07, 1.70 and 0.00 per electron mass.
The conduction bottom lies at k = (0.000, 0.000, 0.000) in the calculated cell's axes, and is 54% Zn s, 19% O s, 11% F p, 8% F s and 4% O p. Its inverse masses along x, y and z are 2.37, 2.57 and 0.00 per electron mass.
The relaxation and the bands in r²SCAN+rVV10 took 2755 s on 16 CPU cores (AMD EPYC).
In our DFT code, on that code's own k-mesh, r²SCAN without rVV10 gives a gap of 2.46 eV and the hybrid with 42.8% exact exchange 6.57 eV. That share is 1/ε∞, with ε∞ = 2.34 from r²SCAN's linear response for F1-1, since this one's own ε∞ wasn't calculated. Adding the shift gives 6.50 eV.

S674, an ordered state, has 25 atoms in the cell that was calculated.
Relaxed:
Cm; a 39.969, b 3.095, c 4.694, α 90.0, β 90.4, γ 90.0
Mg 2a 0.545 0.000 0.553
Mg 2a 0.924 0.500 0.079
Mg 2a 0.611 0.500 0.536
Mg 2a 0.979 0.000 0.582
Mg 2a 0.858 0.000 0.050
Zn 2a 0.668 0.000 0.033
Zn 2a 0.750 0.000 0.971
Zn 2a 0.801 0.500 0.540
Zn 2a 0.719 0.500 0.470
O 2a 0.757 0.500 0.735
O 2a 0.712 0.000 0.233
F 2a 0.784 0.000 0.282
F 2a 0.685 0.500 0.776
F 2a 0.629 0.000 0.754
F 2a 0.502 0.000 0.769
F 2a 0.959 0.500 0.370
F 2a 0.901 0.000 0.265
F 2a 0.647 0.500 0.257
F 2a 0.568 0.500 0.744
F 2a 0.944 0.000 0.869
F 2a 0.839 0.500 0.267
F 2a 0.821 0.000 0.767
F 2a 0.588 0.000 0.343
F 2a 0.522 0.500 0.364
F 2a 0.881 0.500 0.862
Mg has 6 F at 1.95–2.01 Å; Zn has 4 or 6 O/F at 1.92–2.08 Å.
By those neighbours, the Mg polyhedra share corners and edges with one another and form sheets; the Zn polyhedra share corners and edges with one another and form sheets. All the bonds between cations and anions together form a three-dimensional network.
Volume 11.61 Å³/atom. Energy +35.4 meV/atom above DFT's lowest, where the learned potential had +31.5 above its own lowest of these.
On the final k-mesh, 8×5×2, the largest force is 0.019 eV/Å.
The gap is 2.53 eV, and the smallest direct one 2.54 eV.
The valence top lies at Γ, and is 62% O p, 33% Zn d and 4% Zn p. Its inverse masses along x, y and z are 0.00, 2.11 and 0.48 per electron mass.
The conduction bottom lies at k = (0.000, 0.000, 0.000) in the calculated cell's axes, and is 54% Zn s, 19% O s, 11% F p, 9% F s and 4% O p. Its inverse masses along x, y and z are 0.03, 2.57 and 2.38 per electron mass.
The relaxation and the bands in r²SCAN+rVV10 took 1333 s on 16 CPU cores (Intel(R) Xeon(R) Processor).
In our DFT code, on that code's own k-mesh, r²SCAN without rVV10 gives a gap of 2.59 eV and the hybrid with 42.8% exact exchange 6.83 eV. That share is 1/ε∞, with ε∞ = 2.34 from r²SCAN's linear response for F1-1, since this one's own ε∞ wasn't calculated. Adding the shift gives 6.77 eV.

S87, an ordered state, has 50 atoms in the cell that was calculated.
Its relaxation, from the learned potential's structure, with the volume in Å³/atom, the pressure in GPa, the largest force in eV/Å and the energy in meV/atom above the last step's:
11.225 -0.13 0.301 +0.46
11.172 -0.15 0.036 +0.01
11.158 +0.13 0.015 0.00
Relaxed:
P1; a 3.083, b 9.397, c 19.321, α 90.0, β 94.6, γ 90.0
Mg 0.467 0.880 0.906
Mg 0.584 0.878 0.139
Mg 0.908 0.627 0.789
Mg 0.025 0.630 0.022
Mg 0.142 0.631 0.256
Mg 0.467 0.381 0.906
Mg 0.584 0.381 0.139
Mg 0.909 0.130 0.790
Mg 0.025 0.129 0.023
Mg 0.141 0.132 0.253
Zn 0.349 0.887 0.671
Zn 0.263 0.905 0.503
Zn 0.712 0.636 0.396
Zn 0.797 0.663 0.568
Zn 0.348 0.378 0.667
Zn 0.259 0.415 0.492
Zn 0.711 0.107 0.393
Zn 0.792 0.168 0.559
O 0.757 0.545 0.487
O 0.304 0.781 0.582
O 0.754 0.022 0.485
O 0.299 0.285 0.573
F 0.226 0.772 0.424
F 0.832 0.507 0.636
F 0.388 0.524 0.747
F 0.503 0.532 0.978
F 0.548 0.728 0.069
F 0.621 0.527 0.213
F 0.871 0.775 0.715
F 0.945 0.980 0.862
F 0.061 0.978 0.094
F 0.188 0.527 0.348
F 0.665 0.730 0.301
F 0.431 0.729 0.834
F 0.990 0.782 0.952
F 0.106 0.779 0.184
F 0.735 0.291 0.441
F 0.830 0.014 0.632
F 0.388 0.029 0.748
F 0.503 0.031 0.977
F 0.549 0.228 0.069
F 0.620 0.027 0.212
F 0.871 0.271 0.714
F 0.945 0.479 0.862
F 0.061 0.480 0.094
F 0.186 0.021 0.344
F 0.665 0.222 0.302
F 0.431 0.231 0.835
F 0.990 0.282 0.953
F 0.106 0.282 0.184
Mg has 6 F at 1.94–2.03 Å; Zn has 4 to 6 O/F at 1.92–2.17 Å.
By those neighbours, the Mg polyhedra share corners and edges with one another and form sheets; the Zn polyhedra share corners and edges with one another and form sheets. All the bonds between cations and anions together form a three-dimensional network.

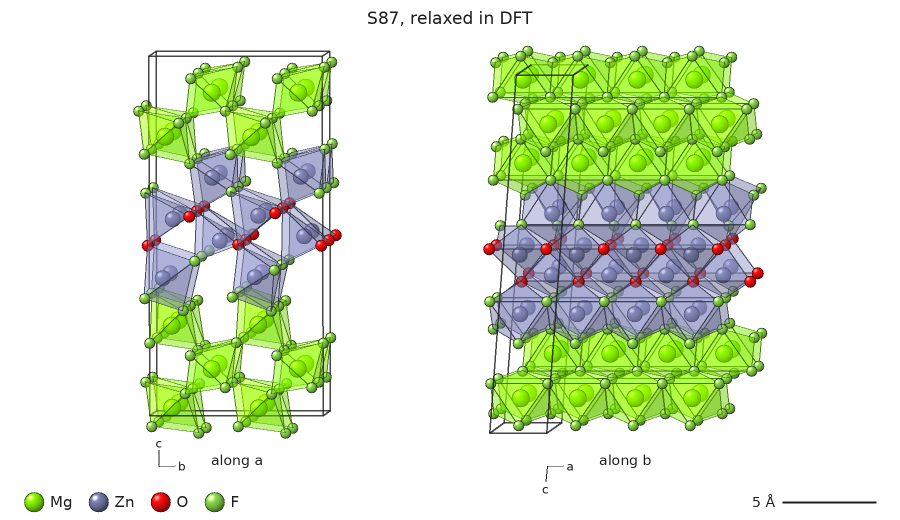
S87, relaxed in DFT, seen along a (left) and along b (right), with its conventional cell outlined. Polyhedra are drawn round Mg and Zn.

Volume 11.16 Å³/atom. Energy +7.6 meV/atom above DFT's lowest, where the learned potential had +7.9 above its own lowest of these.
On the final k-mesh, 8×3×2, the largest force is 0.017 eV/Å.
The gap is 2.46 eV, and direct.
The valence top lies at k = (0.000, 0.000, 0.000) in the calculated cell's axes, and is 62% O p, 33% Zn d and 3% Zn p. Its inverse masses along x, y and z are 2.02, 0.42 and 0.00 per electron mass.
The conduction bottom lies at k = (0.000, 0.000, 0.000) in the calculated cell's axes, and is 54% Zn s, 19% O s, 11% F p and 9% F s. Its inverse masses along x, y and z are 2.56, 2.35 and 0.05 per electron mass.
The relaxation and the bands in r²SCAN+rVV10 took 3237 s on 16 CPU cores (AMD EPYC).
In our DFT code, on that code's own k-mesh, r²SCAN without rVV10 gives a gap of 2.53 eV and the hybrid with 42.8% exact exchange 6.74 eV. That share is 1/ε∞, with ε∞ = 2.34 from r²SCAN's linear response for F1-1, since this one's own ε∞ wasn't calculated. Adding the shift gives 6.67 eV.
The density of states per eV and atom, smeared by 0.1 eV, against the energy in eV from the valence top. An orbital's share counts only what lies in the atoms' spheres. Energies with no states are left out. Columns: total, O p, F p, Zn d.
-7.2: 0.03 0.00 0.01 0.01
-7.0: 0.14 0.00 0.06 0.03
-6.8: 0.34 0.02 0.15 0.08
-6.6: 0.59 0.04 0.24 0.16
-6.4: 0.80 0.05 0.32 0.24
-6.2: 1.02 0.07 0.41 0.30
-6.0: 1.21 0.07 0.49 0.37
-5.8: 1.12 0.07 0.45 0.36
-5.6: 1.09 0.06 0.46 0.34
-5.4: 1.03 0.05 0.45 0.32
-5.2: 1.07 0.04 0.49 0.33
-5.0: 1.13 0.03 0.53 0.36
-4.8: 1.27 0.02 0.57 0.46
-4.6: 1.53 0.01 0.60 0.70
-4.4: 1.58 0.01 0.64 0.72
-4.2: 1.56 0.01 0.78 0.54
-4.0: 1.61 0.02 0.95 0.39
-3.8: 1.38 0.02 0.84 0.31
-3.6: 1.42 0.02 0.90 0.27
-3.4: 1.59 0.02 1.10 0.21
-3.2: 1.38 0.02 0.99 0.17
-3.0: 0.90 0.03 0.60 0.15
-2.8: 0.55 0.03 0.32 0.13
-2.6: 0.26 0.02 0.12 0.09
-2.4: 0.31 0.04 0.11 0.12
-2.2: 0.30 0.03 0.11 0.12
-2.0: 0.32 0.06 0.10 0.12
-1.8: 0.27 0.08 0.06 0.09
-1.6: 0.23 0.08 0.03 0.07
-1.4: 0.23 0.08 0.03 0.07
-1.2: 0.26 0.10 0.03 0.08
-1.0: 0.29 0.11 0.03 0.09
-0.8: 0.23 0.10 0.03 0.07
-0.6: 0.08 0.04 0.01 0.02
-0.4: 0.06 0.03 0.00 0.02
-0.2: 0.02 0.01 0.00 0.01
0.0: 0.02 0.01 0.00 0.01
2.4: 0.01 0.00 0.00 0.00
2.8: 0.01 0.00 0.00 0.00
3.0: 0.02 0.00 0.00 0.00
3.2: 0.01 0.00 0.00 0.00
3.4: 0.02 0.00 0.00 0.00
3.8: 0.01 0.00 0.00 0.00
4.0: 0.01 0.00 0.00 0.00
4.2: 0.04 0.00 0.00 0.00
4.4: 0.04 0.00 0.00 0.00
4.6: 0.02 0.00 0.00 0.00
4.8: 0.03 0.00 0.00 0.00
5.0: 0.05 0.00 0.00 0.00
5.2: 0.05 0.01 0.00 0.00
5.4: 0.05 0.00 0.00 0.00
5.6: 0.08 0.01 0.01 0.00
5.8: 0.07 0.01 0.01 0.00
6.0: 0.06 0.00 0.01 0.00
6.2: 0.11 0.01 0.01 0.00
6.4: 0.12 0.01 0.01 0.00
6.6: 0.12 0.01 0.01 0.00
6.8: 0.11 0.01 0.01 0.00
7.0: 0.13 0.01 0.01 0.00
7.2: 0.17 0.01 0.02 0.00
7.4: 0.13 0.01 0.01 0.00
7.6: 0.13 0.01 0.01 0.00
7.8: 0.16 0.01 0.02 0.00
8.0: 0.16 0.01 0.02 0.00
8.2: 0.19 0.01 0.02 0.00
8.4: 0.14 0.01 0.02 0.00
8.6: 0.19 0.01 0.02 0.00
8.8: 0.22 0.01 0.02 0.00
9.0: 0.18 0.01 0.02 0.00
9.2: 0.23 0.01 0.03 0.00
9.4: 0.20 0.01 0.02 0.00
9.6: 0.21 0.01 0.02 0.00
9.8: 0.19 0.01 0.02 0.00
10.0: 0.20 0.01 0.02 0.00
10.2: 0.30 0.01 0.04 0.00
10.4: 0.29 0.01 0.03 0.00
10.6: 0.28 0.01 0.03 0.00
10.8: 0.27 0.01 0.03 0.00
11.0: 0.32 0.01 0.03 0.00
11.2: 0.35 0.01 0.04 0.01
11.4: 0.34 0.01 0.04 0.01
11.6: 0.38 0.01 0.04 0.01
11.8: 0.30 0.01 0.03 0.00
12.0: 0.34 0.01 0.04 0.01
12.2: 0.37 0.01 0.04 0.01
12.4: 0.31 0.01 0.04 0.01
12.6: 0.31 0.01 0.04 0.01
12.8: 0.33 0.01 0.05 0.01
13.0: 0.35 0.01 0.05 0.01
13.2: 0.37 0.01 0.05 0.01
13.4: 0.41 0.01 0.06 0.01

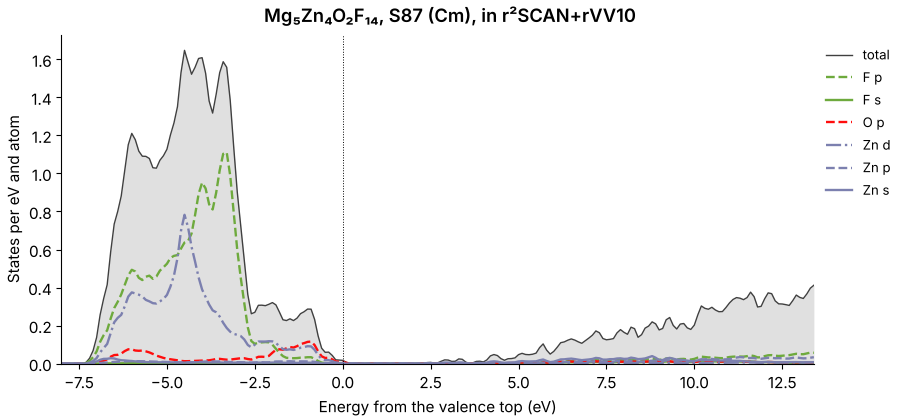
Density of states of S87, smeared by 0.1 eV. The gap on the k-mesh is 2.46 eV. The valence top has most weight on O p, and the conduction bottom on Zn s. No bands along a path were calculated for this cell of 50 atoms.
